# Local structure and the atoms' vibrations: La2GaCu10Si5Sb6, polymorph F1

La2GaCu10Si5Sb6 is treated as an alloy, with no charges.

The phonons here are calculated in the learned interatomic potential that was used for the structure search.

Total scattering and X-ray absorption fine structure see distances between atoms, blurred by vibration. Neighbours tend to move together, so the blur is less than their separate motions would give. For two atoms joined by the unit vector d, the mean square relative displacement is σ² = d·U₁·d + d·U₂·d − 2⟨(d·u₁)(d·u₂)⟩, where U is an atom's own mean square displacement and the last term is summed over all the phonons with their phases.

Polymorph F1's values are those of ordering F1-1 (Cm, 24 atoms) alone. It stands for 100% of the weight at 300 K, which is its own and that of any other orderings that weren't calculated and are assigned to it. It is periodic, so disorder among the sites isn't included.

## Polymorph F1

The phonons are the learned potential's, from a supercell of 2280 atoms and a mesh of 16×12×4 wave vectors. Distances are those of its static structure, with no thermal expansion.

### Near contacts

Each row is a set of contacts that symmetry makes equal, in the first shell of its two elements. Two elements are listed if their shortest distance is within 1.25 times the larger of their nearest-neighbour distances. A shell ends at the widest gap in their distances that begins within 1.35 times the shortest. σ² is in Å². The last column is the share of the two atoms' separate motion at 300 K that their moving together removes.

| Pair | Length (Å) | In the primitive cell | σ² at 20 K | σ² at 100 K | σ² at 200 K | σ² at 300 K | σ² at 450 K | σ² at 600 K | Correlation |
| --- | --- | --- | --- | --- | --- | --- | --- | --- | --- |
| Si–Si | 2.405 | 1 | 0.0032 | 0.0032 | 0.0037 | 0.0045 | 0.0061 | 0.0077 | 69% |
| Si–Si | 2.411 | 1 | 0.0031 | 0.0032 | 0.0037 | 0.0045 | 0.0060 | 0.0076 | 69% |
| Si–Si | 2.535 | 2 | 0.0042 | 0.0047 | 0.0062 | 0.0083 | 0.0116 | 0.0152 | 42% |
| Si–Si | 2.552 | 2 | 0.0044 | 0.0049 | 0.0067 | 0.0089 | 0.0126 | 0.0164 | 41% |
| Si–Cu | 2.305 | 1 | 0.0027 | 0.0029 | 0.0035 | 0.0046 | 0.0063 | 0.0081 | 69% |
| Si–Cu | 2.328 | 1 | 0.0029 | 0.0031 | 0.0040 | 0.0053 | 0.0074 | 0.0096 | 73% |
| Si–Cu | 2.384 | 2 | 0.0032 | 0.0036 | 0.0048 | 0.0064 | 0.0090 | 0.0118 | 58% |
| Si–Cu | 2.395 | 2 | 0.0033 | 0.0037 | 0.0051 | 0.0068 | 0.0097 | 0.0127 | 66% |
| Si–Cu | 2.397 | 2 | 0.0033 | 0.0036 | 0.0049 | 0.0066 | 0.0093 | 0.0121 | 56% |
| Si–Cu | 2.426 | 1 | 0.0034 | 0.0038 | 0.0053 | 0.0072 | 0.0102 | 0.0134 | 52% |
| Si–Cu | 2.462 | 2 | 0.0036 | 0.0041 | 0.0058 | 0.0079 | 0.0114 | 0.0149 | 45% |
| Si–Cu | 2.464 | 2 | 0.0036 | 0.0042 | 0.0059 | 0.0081 | 0.0116 | 0.0152 | 45% |
| Si–Cu | 2.472 | 1 | 0.0037 | 0.0043 | 0.0062 | 0.0085 | 0.0122 | 0.0160 | 46% |
| Si–Cu | 2.522 | 1 | 0.0041 | 0.0051 | 0.0076 | 0.0106 | 0.0153 | 0.0202 | 43% |
| Si–Cu | 2.528 | 1 | 0.0042 | 0.0052 | 0.0079 | 0.0111 | 0.0160 | 0.0211 | 42% |
| Si–Cu | 2.544 | 1 | 0.0043 | 0.0052 | 0.0078 | 0.0109 | 0.0158 | 0.0207 | 42% |
| Si–Cu | 2.560 | 1 | 0.0045 | 0.0055 | 0.0084 | 0.0117 | 0.0170 | 0.0224 | 40% |
| Si–Cu | 2.571 | 1 | 0.0043 | 0.0056 | 0.0087 | 0.0123 | 0.0178 | 0.0235 | 28% |
| Si–Cu | 2.579 | 1 | 0.0042 | 0.0054 | 0.0083 | 0.0117 | 0.0170 | 0.0224 | 26% |
| Si–Cu | 2.590 | 1 | 0.0041 | 0.0053 | 0.0082 | 0.0116 | 0.0168 | 0.0221 | 26% |
| Si–Cu | 2.601 | 1 | 0.0042 | 0.0053 | 0.0081 | 0.0114 | 0.0166 | 0.0219 | 27% |
| Si–Sb | 2.634 | 1 | 0.0026 | 0.0030 | 0.0040 | 0.0054 | 0.0076 | 0.0099 | 65% |
| La–Si | 3.237 | 2 | 0.0035 | 0.0049 | 0.0077 | 0.0109 | 0.0159 | 0.0210 | 30% |
| La–Si | 3.250 | 2 | 0.0034 | 0.0045 | 0.0070 | 0.0099 | 0.0143 | 0.0189 | 30% |
| La–Si | 4.168 | 1 | 0.0041 | 0.0068 | 0.0115 | 0.0166 | 0.0244 | 0.0324 | 6% |
| Cu–Cu | 2.549 | 2 | 0.0030 | 0.0037 | 0.0057 | 0.0080 | 0.0117 | 0.0154 | 48% |
| Cu–Cu | 2.558 | 2 | 0.0031 | 0.0038 | 0.0060 | 0.0085 | 0.0124 | 0.0163 | 46% |
| Cu–Cu | 2.574 | 1 | 0.0032 | 0.0042 | 0.0067 | 0.0095 | 0.0139 | 0.0183 | 47% |
| Cu–Cu | 2.585 | 2 | 0.0031 | 0.0040 | 0.0062 | 0.0089 | 0.0129 | 0.0171 | 40% |
| Cu–Cu | 2.616 | 1 | 0.0034 | 0.0045 | 0.0073 | 0.0104 | 0.0153 | 0.0202 | 43% |
| Cu–Cu | 2.617 | 2 | 0.0033 | 0.0043 | 0.0068 | 0.0097 | 0.0143 | 0.0188 | 37% |
| Cu–Cu | 2.633 | 1 | 0.0034 | 0.0045 | 0.0073 | 0.0105 | 0.0154 | 0.0203 | 38% |
| Cu–Cu | 2.648 | 1 | 0.0035 | 0.0049 | 0.0082 | 0.0118 | 0.0173 | 0.0229 | 31% |
| Cu–Cu | 2.772 | 2 | 0.0043 | 0.0072 | 0.0126 | 0.0185 | 0.0273 | 0.0363 | 10% |
| Cu–Cu | 2.911 | 2 | 0.0049 | 0.0090 | 0.0162 | 0.0238 | 0.0353 | 0.0469 | −3% |
| Ga–Cu | 2.392 | 1 | 0.0024 | 0.0027 | 0.0038 | 0.0053 | 0.0076 | 0.0100 | 69% |
| Ga–Cu | 2.525 | 1 | 0.0029 | 0.0037 | 0.0058 | 0.0081 | 0.0119 | 0.0157 | 55% |
| Ga–Cu | 2.632 | 1 | 0.0033 | 0.0046 | 0.0076 | 0.0109 | 0.0160 | 0.0212 | 35% |
| Cu–Sb | 2.552 | 1 | 0.0021 | 0.0024 | 0.0036 | 0.0051 | 0.0074 | 0.0097 | 65% |
| Cu–Sb | 2.560 | 2 | 0.0022 | 0.0026 | 0.0040 | 0.0056 | 0.0082 | 0.0108 | 66% |
| Cu–Sb | 2.560 | 2 | 0.0022 | 0.0026 | 0.0039 | 0.0055 | 0.0080 | 0.0105 | 65% |
| Cu–Sb | 2.604 | 1 | 0.0025 | 0.0031 | 0.0048 | 0.0069 | 0.0100 | 0.0132 | 69% |
| Cu–Sb | 2.617 | 1 | 0.0025 | 0.0031 | 0.0050 | 0.0071 | 0.0103 | 0.0137 | 62% |
| Cu–Sb | 2.644 | 1 | 0.0027 | 0.0034 | 0.0055 | 0.0079 | 0.0116 | 0.0154 | 55% |
| Cu–Sb | 2.673 | 1 | 0.0027 | 0.0036 | 0.0060 | 0.0086 | 0.0126 | 0.0166 | 57% |
| Cu–Sb | 2.677 | 2 | 0.0026 | 0.0035 | 0.0058 | 0.0083 | 0.0121 | 0.0160 | 54% |
| Cu–Sb | 2.678 | 1 | 0.0028 | 0.0037 | 0.0061 | 0.0088 | 0.0129 | 0.0170 | 61% |
| Cu–Sb | 2.709 | 2 | 0.0030 | 0.0043 | 0.0072 | 0.0104 | 0.0154 | 0.0204 | 54% |
| Cu–Sb | 2.713 | 2 | 0.0030 | 0.0044 | 0.0076 | 0.0110 | 0.0162 | 0.0214 | 46% |
| Cu–Sb | 2.721 | 2 | 0.0028 | 0.0040 | 0.0067 | 0.0096 | 0.0141 | 0.0187 | 42% |
| Cu–Sb | 2.724 | 2 | 0.0029 | 0.0042 | 0.0070 | 0.0101 | 0.0149 | 0.0198 | 43% |
| Cu–Sb | 2.730 | 1 | 0.0029 | 0.0041 | 0.0069 | 0.0100 | 0.0148 | 0.0196 | 49% |
| Cu–Sb | 2.759 | 2 | 0.0031 | 0.0045 | 0.0078 | 0.0112 | 0.0166 | 0.0220 | 41% |
| Cu–Sb | 2.760 | 1 | 0.0030 | 0.0043 | 0.0072 | 0.0105 | 0.0154 | 0.0204 | 41% |
| Cu–Sb | 2.797 | 1 | 0.0031 | 0.0046 | 0.0079 | 0.0114 | 0.0169 | 0.0224 | 36% |
| Cu–Sb | 2.868 | 1 | 0.0036 | 0.0057 | 0.0101 | 0.0148 | 0.0219 | 0.0291 | 29% |
| La–Cu | 3.102 | 1 | 0.0026 | 0.0036 | 0.0059 | 0.0085 | 0.0125 | 0.0166 | 37% |
| La–Cu | 3.211 | 1 | 0.0032 | 0.0050 | 0.0086 | 0.0126 | 0.0186 | 0.0247 | 33% |
| La–Cu | 3.225 | 2 | 0.0030 | 0.0047 | 0.0081 | 0.0118 | 0.0174 | 0.0231 | 30% |
| La–Cu | 3.232 | 2 | 0.0032 | 0.0050 | 0.0087 | 0.0127 | 0.0188 | 0.0250 | 29% |
| La–Cu | 3.343 | 1 | 0.0034 | 0.0055 | 0.0097 | 0.0141 | 0.0209 | 0.0278 | 27% |
| La–Cu | 3.435 | 1 | 0.0033 | 0.0053 | 0.0094 | 0.0137 | 0.0203 | 0.0270 | 21% |
| La–Cu | 3.598 | 1 | 0.0040 | 0.0075 | 0.0137 | 0.0201 | 0.0299 | 0.0398 | 11% |
| La–Cu | 3.600 | 2 | 0.0037 | 0.0064 | 0.0115 | 0.0168 | 0.0250 | 0.0332 | 13% |
| La–Cu | 3.686 | 1 | 0.0036 | 0.0064 | 0.0115 | 0.0169 | 0.0251 | 0.0333 | 8% |
| La–Cu | 4.154 | 1 | 0.0036 | 0.0063 | 0.0113 | 0.0166 | 0.0247 | 0.0328 | 5% |
| Ga–Sb | 2.734 | 2 | 0.0024 | 0.0031 | 0.0050 | 0.0071 | 0.0104 | 0.0137 | 69% |
| Ga–Sb | 2.982 | 1 | 0.0031 | 0.0051 | 0.0089 | 0.0130 | 0.0193 | 0.0256 | 29% |
| La–Ga | 3.231 | 2 | 0.0028 | 0.0043 | 0.0074 | 0.0108 | 0.0159 | 0.0211 | 45% |
| Sb–Sb | 3.173 | 1 | 0.0024 | 0.0038 | 0.0066 | 0.0097 | 0.0143 | 0.0190 | 41% |
| Sb–Sb | 3.378 | 1 | 0.0022 | 0.0034 | 0.0060 | 0.0087 | 0.0128 | 0.0170 | 36% |
| Sb–Sb | 3.440 | 2 | 0.0028 | 0.0052 | 0.0094 | 0.0138 | 0.0205 | 0.0273 | 25% |
| Sb–Sb | 3.493 | 1 | 0.0030 | 0.0056 | 0.0103 | 0.0152 | 0.0226 | 0.0300 | 24% |
| Sb–Sb | 3.627 | 2 | 0.0034 | 0.0068 | 0.0127 | 0.0187 | 0.0279 | 0.0371 | 11% |
| Sb–Sb | 3.703 | 2 | 0.0026 | 0.0047 | 0.0085 | 0.0125 | 0.0185 | 0.0246 | 23% |
| Sb–Sb | 3.803 | 2 | 0.0029 | 0.0055 | 0.0100 | 0.0147 | 0.0219 | 0.0291 | 17% |
| La–Sb | 3.280 | 2 | 0.0020 | 0.0031 | 0.0053 | 0.0077 | 0.0113 | 0.0150 | 46% |
| La–Sb | 3.324 | 2 | 0.0022 | 0.0034 | 0.0059 | 0.0085 | 0.0126 | 0.0168 | 42% |
| La–Sb | 3.326 | 2 | 0.0022 | 0.0035 | 0.0061 | 0.0089 | 0.0132 | 0.0176 | 39% |
| La–Sb | 3.347 | 2 | 0.0023 | 0.0038 | 0.0068 | 0.0099 | 0.0146 | 0.0195 | 43% |
| La–Sb | 3.511 | 1 | 0.0027 | 0.0047 | 0.0086 | 0.0126 | 0.0187 | 0.0249 | 25% |
| La–Sb | 3.631 | 2 | 0.0028 | 0.0051 | 0.0094 | 0.0138 | 0.0205 | 0.0273 | 22% |
| La–Sb | 3.920 | 1 | 0.0037 | 0.0088 | 0.0168 | 0.0249 | 0.0372 | 0.0496 | −12% |
| La–Sb | 3.944 | 1 | 0.0030 | 0.0061 | 0.0113 | 0.0167 | 0.0248 | 0.0330 | 6% |
| La–Sb | 3.993 | 1 | 0.0028 | 0.0054 | 0.0099 | 0.0145 | 0.0216 | 0.0288 | 10% |

Where a shell is narrow, a measurement sees its thermal σ² and the static variance of its lengths added together. By kind, and split at any gap of over 0.2 Å, these are:

| Pair | Contacts in the primitive cell | Mean length (Å) | Static variance (Å²) | Thermal σ² at 20 K (Å²) | At 300 K | Range of lengths (Å) | Range of σ² at 300 K |
| --- | --- | --- | --- | --- | --- | --- | --- |
| Si–Si | 6 | 2.498 | 0.0041 | 0.0039 | 0.0072 | 2.405 to 2.552 | 0.0045 to 0.0089 |
| Si–Cu | 22 | 2.465 | 0.0072 | 0.0037 | 0.0086 | 2.305 to 2.601 | 0.0046 to 0.0123 |
| Si–Sb | 1 | 2.634 | 0.0000 | 0.0026 | 0.0054 | 2.634 to 2.634 | 0.0054 to 0.0054 |
| La–Si from 3.24 Å | 4 | 3.244 | 0.0000 | 0.0034 | 0.0104 | 3.237 to 3.250 | 0.0099 to 0.0109 |
| La–Si from 4.17 Å | 1 | 4.168 | 0.0000 | 0.0041 | 0.0166 | 4.168 to 4.168 | 0.0166 to 0.0166 |
| Cu–Cu | 16 | 2.653 | 0.0138 | 0.0036 | 0.0123 | 2.549 to 2.911 | 0.0080 to 0.0238 |
| Ga–Cu | 3 | 2.516 | 0.0096 | 0.0029 | 0.0081 | 2.392 to 2.632 | 0.0053 to 0.0109 |
| Cu–Sb | 26 | 2.683 | 0.0064 | 0.0027 | 0.0090 | 2.552 to 2.868 | 0.0051 to 0.0148 |
| La–Cu from 3.10 Å | 12 | 3.374 | 0.0366 | 0.0033 | 0.0141 | 3.102 to 3.686 | 0.0085 to 0.0201 |
| La–Cu from 4.15 Å | 1 | 4.154 | 0.0000 | 0.0036 | 0.0166 | 4.154 to 4.154 | 0.0166 to 0.0166 |
| Ga–Sb from 2.73 Å | 2 | 2.734 | 0.0000 | 0.0024 | 0.0071 | 2.734 to 2.734 | 0.0071 to 0.0071 |
| Ga–Sb from 2.98 Å | 1 | 2.982 | 0.0000 | 0.0031 | 0.0130 | 2.982 to 2.982 | 0.0130 to 0.0130 |
| La–Ga | 2 | 3.231 | 0.0000 | 0.0028 | 0.0108 | 3.231 to 3.231 | 0.0108 to 0.0108 |
| Sb–Sb from 3.17 Å | 1 | 3.173 | 0.0000 | 0.0024 | 0.0097 | 3.173 to 3.173 | 0.0097 to 0.0097 |
| Sb–Sb from 3.38 Å | 10 | 3.602 | 0.0217 | 0.0028 | 0.0143 | 3.378 to 3.803 | 0.0087 to 0.0187 |
| La–Sb from 3.28 Å | 11 | 3.393 | 0.0160 | 0.0024 | 0.0100 | 3.280 to 3.631 | 0.0077 to 0.0138 |
| La–Sb from 3.92 Å | 3 | 3.952 | 0.0009 | 0.0032 | 0.0187 | 3.920 to 3.993 | 0.0145 to 0.0249 |

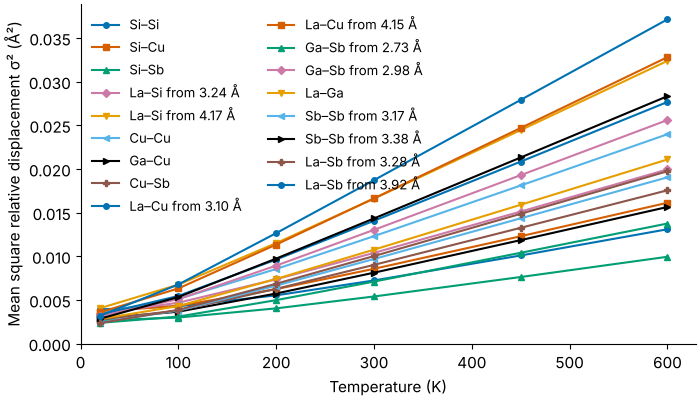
The mean σ² of each kind of near contact in F1. A stiff bond has a small value that rises slowly.

### Pair distribution

Every pair within 13.5 Å adds a Gaussian of variance σ² at its distance. With ρᵢⱼ(r) the pairs of two elements per Å and per atom, each counted from both of its atoms, ρ the atoms per Å³ and w an element's weight, G(r) = Σ wᵢ·wⱼ·ρᵢⱼ(r)/(⟨w⟩²·r) − 4πr·ρ. Here ρ = 1/18.032. For X-rays w is taken as the atomic number, and for neutrons it is the natural element's scattering length in pymatgen's table. At 300 K, in 1/Å²:

| r (Å) | X-rays | neutrons |
| --- | --- | --- |
| 1.20 | −0.84 | −0.84 |
| 1.30 | −0.91 | −0.91 |
| 1.40 | −0.98 | −0.98 |
| 1.50 | −1.05 | −1.05 |
| 1.60 | −1.12 | −1.12 |
| 1.70 | −1.18 | −1.18 |
| 1.80 | −1.25 | −1.25 |
| 1.90 | −1.32 | −1.32 |
| 2.00 | −1.39 | −1.39 |
| 2.10 | −1.46 | −1.46 |
| 2.20 | −1.46 | −1.37 |
| 2.30 | −1.04 | −0.44 |
| 2.40 | −0.17 | 1.22 |
| 2.50 | 1.53 | 3.16 |
| 2.60 | 3.20 | 4.36 |
| 2.70 | 2.71 | 2.91 |
| 2.80 | 0.78 | 0.65 |
| 2.90 | −0.94 | −0.93 |
| 3.00 | −1.39 | −1.38 |
| 3.10 | −0.82 | −0.98 |
| 3.20 | 0.65 | −0.08 |
| 3.30 | 1.86 | 0.37 |
| 3.40 | 1.35 | −0.06 |
| 3.50 | 0.56 | −0.42 |
| 3.60 | 0.34 | −0.55 |
| 3.70 | 0.06 | −0.62 |
| 3.80 | −0.30 | −0.53 |
| 3.90 | −0.27 | −0.17 |
| 4.00 | 0.38 | 0.50 |
| 4.10 | 0.98 | 1.00 |
| 4.20 | 0.33 | 0.34 |
| 4.30 | −0.42 | −0.38 |
| 4.40 | −0.60 | −0.46 |
| 4.50 | −0.78 | −0.42 |
| 4.60 | −0.77 | −0.17 |
| 4.70 | −0.38 | 0.51 |
| 4.80 | 0.19 | 1.31 |
| 4.90 | 0.27 | 1.17 |
| 5.00 | −0.35 | −0.02 |
| 5.10 | −0.91 | −0.97 |
| 5.20 | −1.04 | −1.20 |
| 5.30 | −1.00 | −1.19 |
| 5.40 | −1.07 | −1.24 |
| 5.50 | −1.14 | −1.16 |
| 5.60 | −0.81 | −0.76 |
| 5.70 | −0.21 | −0.28 |
| 5.80 | 0.16 | −0.03 |
| 5.90 | 0.75 | 0.37 |
| 6.00 | 2.03 | 1.30 |
| 6.10 | 2.85 | 2.05 |
| 6.20 | 2.09 | 1.84 |
| 6.30 | 0.78 | 1.28 |
| 6.40 | −0.02 | 0.69 |
| 6.50 | −0.43 | 0.01 |
| 6.60 | −0.21 | −0.19 |
| 6.70 | 0.40 | 0.01 |
| 6.80 | 0.63 | 0.07 |
| 6.90 | 0.57 | 0.05 |
| 7.00 | 0.46 | 0.04 |
| 7.10 | 0.26 | −0.10 |
| 7.20 | −0.07 | −0.29 |
| 7.30 | −0.51 | −0.39 |
| 7.40 | −0.97 | −0.58 |
| 7.50 | −1.48 | −1.10 |
| 7.60 | −1.93 | −1.56 |
| 7.70 | −1.95 | −1.48 |
| 7.80 | −1.72 | −1.16 |
| 7.90 | −1.48 | −0.95 |
| 8.00 | −1.04 | −0.54 |

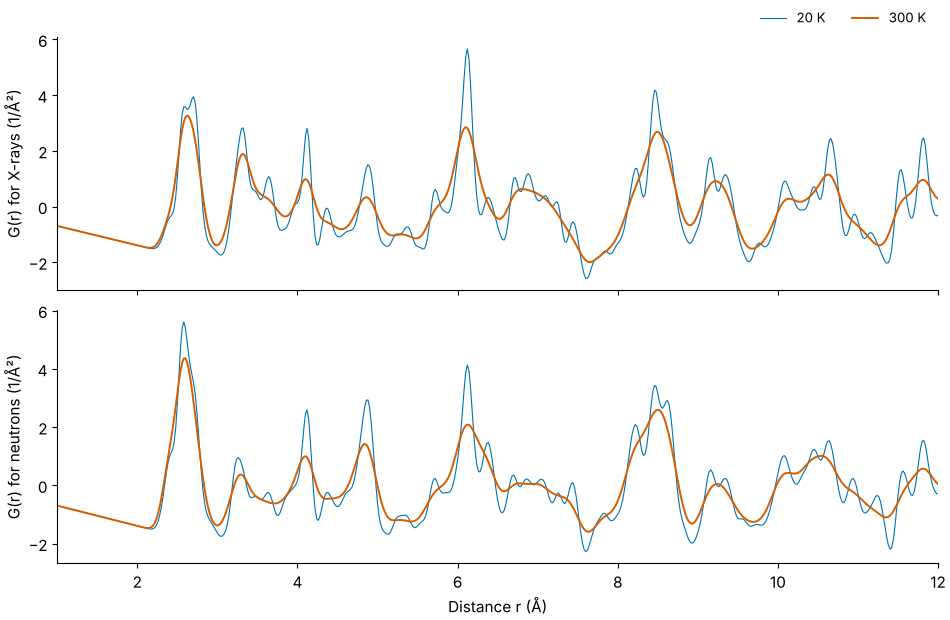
The reduced pair distribution function of F1 at 20 and 300 K, weighted for X-rays and for neutrons. The peaks' widths come from harmonic vibration alone, with no instrument's blur.

### Kinetic energies and isotopes

An atom's kinetic energy K is half of its share of every mode's energy, and its mean force constant is its mass times its mean square angular frequency. K exceeds the classical 3kT/2 by an amount that, when hot, goes as the force constant over the mass, so among one element's sites the stiffest draws the heavy isotopes most. Modes too soft to count elsewhere are given their classical energy here. For a nominal isotope one unit heavier than the element's mean mass m, whether or not it has one, ln β = (K/kT − 3/2)/(m + 1), to first order in the mass. For the first site below at 300 K that is (44.256/25.852 − 1.5)/(28.09 + 1) = 7.29×10⁻³. Between two phases at equilibrium the difference of their 1000 ln β is the vibrational part of the fractionation, per thousand. In the heaviest elements the nucleus's size matters more.

| Element | Atoms | Nearest neighbour (Å) | K at 20 K (meV) | K at 300 K | K at 600 K | Force constant (N/m) | 1000 ln β at 300 K | At 600 K |
| --- | --- | --- | --- | --- | --- | --- | --- | --- |
| Si | 1 | 2.384 | 24.255 | 44.256 | 80.375 | 127 | 7.29 | 1.87 |
| Si | 1 | 2.411 | 25.013 | 44.493 | 80.496 | 132 | 7.60 | 1.96 |
| Si | 1 | 2.305 | 27.107 | 45.338 | 80.933 | 152 | 8.72 | 2.25 |
| Si | 1 | 2.397 | 24.745 | 44.407 | 80.453 | 130 | 7.49 | 1.93 |
| Si | 1 | 2.405 | 24.539 | 44.272 | 80.380 | 127 | 7.31 | 1.88 |
| Cu | 1 | 2.472 | 13.495 | 40.472 | 78.411 | 86 | 1.02 | 0.26 |
| Cu | 1 | 2.525 | 13.291 | 40.474 | 78.412 | 86 | 1.02 | 0.26 |
| Cu | 1 | 2.397 | 13.690 | 40.616 | 78.487 | 94 | 1.10 | 0.28 |
| Cu | 1 | 2.328 | 13.593 | 40.616 | 78.486 | 94 | 1.10 | 0.28 |
| Cu | 1 | 2.395 | 12.069 | 40.217 | 78.283 | 74 | 0.86 | 0.22 |
| Cu | 1 | 2.305 | 15.147 | 41.028 | 78.697 | 116 | 1.35 | 0.34 |
| Cu | 1 | 2.384 | 13.571 | 40.596 | 78.477 | 93 | 1.09 | 0.28 |
| Cu | 1 | 2.464 | 13.268 | 40.469 | 78.411 | 86 | 1.01 | 0.26 |
| Cu | 1 | 2.462 | 13.873 | 40.605 | 78.479 | 93 | 1.09 | 0.28 |
| Cu | 1 | 2.426 | 14.013 | 40.621 | 78.487 | 94 | 1.10 | 0.28 |
| Ga | 1 | 2.392 | 13.697 | 40.626 | 78.490 | 104 | 1.01 | 0.26 |
| Sb | 1 | 2.644 | 9.095 | 39.566 | 77.952 | 77 | 0.25 | 0.06 |
| Sb | 1 | 2.552 | 10.946 | 40.005 | 78.174 | 120 | 0.39 | 0.10 |
| Sb | 1 | 2.560 | 11.339 | 40.070 | 78.207 | 126 | 0.41 | 0.10 |
| Sb | 1 | 2.604 | 9.459 | 39.664 | 78.001 | 86 | 0.28 | 0.07 |
| Sb | 1 | 2.617 | 9.920 | 39.741 | 78.040 | 94 | 0.30 | 0.08 |
| Sb | 1 | 2.560 | 11.847 | 40.209 | 78.279 | 140 | 0.45 | 0.11 |
| La | 1 | 3.102 | 10.092 | 39.718 | 78.029 | 104 | 0.26 | 0.07 |
| La | 1 | 3.211 | 9.611 | 39.639 | 77.989 | 95 | 0.24 | 0.06 |

## Limits

The motion is harmonic, so the peaks are symmetric. These values have no error bar of their own.
